# Permittivity and Born charges: Ca2Mn2Al6Fe5HgO20, polymorph F1

The nominal charges in Ca2Mn2Al6Fe5HgO20 are Ca +2, Mn +3, Al +3, Fe +2, Hg +2 and O -2.

Polymorph F1 of Ca2Mn2Al6Fe5HgO20 has several orderings, and each that is calculated stands for those nearest to it. At 300 K, ordering F1-2 (P1) stands for 95% of the polymorph. Orderings that stand for the other 5% weren't taken further.

## The electrons' response

A steady field polarises the electrons while the nuclei stay where they are. Density-functional perturbation theory gives that response, local fields included, here in HSE06 in our DFT code, starting from a mesh of 4×4×2 k-points. The cell is the one that was relaxed for the vibrations, in r²SCAN+rVV10 with a Hubbard U of 4.05 eV on Fe and 3.64 eV on Mn, and the axes are its Cartesian ones. The gap in this run is 1.67 eV.

It printed the following, with the sites numbered from 0 in the order O1, O2, O3, O4, O5, O6, O7, O8, O9, O10, O11, O12, O13, O14, O15, O16, O17, O18, O19, O20, Al1, Al2, Al3, Al4, Al5, Al6, Ca1, Ca2, Mn1, Mn2, Fe1, Fe2, Fe3, Fe4, Fe5, Hg1.

```
  ε∞ (high-frequency dielectric tensor):
        4.038492    -0.002677     0.007998
       -0.002673     4.086937    -0.028117
        0.007996    -0.028103     4.016527
  Born effective charges Z* (e; rows j = field, columns β = displacement):
    site 0:
        -2.28424   -0.06820    0.32280
        -0.12207   -2.19878   -0.12833
         0.33894   -0.09334   -2.05906
    site 1:
        -1.68654   -0.00242   -0.01256
        -0.00501   -2.22738    0.19409
         0.01522   -0.09434   -3.04110
    site 2:
        -2.34430    0.05446   -0.38423
         0.10751   -2.41842   -0.19323
        -0.31447   -0.18032   -1.86704
    site 3:
        -2.25825   -0.13108    0.35278
        -0.14262   -2.46956   -0.19295
         0.31486   -0.18927   -1.84895
    site 4:
        -2.36524   -0.00301    0.01961
        -0.00857   -2.07200    0.34381
         0.00719    0.07797   -1.74661
    site 5:
        -1.99345   -0.00812   -0.00850
        -0.00270   -2.17374    0.21462
         0.00192    0.25330   -1.98816
    site 6:
        -1.79946   -0.00402    0.00217
        -0.00675   -2.43957    0.13832
         0.00800    0.30700   -2.06457
    site 7:
        -1.83269    0.15746   -0.05759
         0.05003   -2.00686   -0.25627
        -0.15618   -0.18742   -2.43735
    site 8:
        -2.22772    0.04087    0.08248
         0.02595   -2.12325   -0.02544
         0.02444   -0.01531   -2.55922
    site 9:
        -2.14446    0.10958   -0.22739
         0.09902   -2.34620   -0.14593
        -0.06942   -0.02770   -1.74056
    site 10:
        -2.28310    0.06745   -0.32752
         0.11994   -2.19745   -0.12938
        -0.35290   -0.09078   -2.05408
    site 11:
        -2.21915   -0.01233   -0.25865
        -0.06584   -1.99510    0.10591
        -0.27452    0.00140   -2.15463
    site 12:
        -2.46450   -0.02989    0.06123
        -0.00356   -1.66403    0.17235
         0.03909    0.07913   -2.31751
    site 13:
        -2.48147    0.22350    0.28563
         0.35228   -2.05919   -0.25411
         0.17429   -0.14244   -2.03723
    site 14:
        -2.43635    0.01786   -0.04377
         0.01913   -2.44023    0.07196
        -0.02778    0.02042   -1.53801
    site 15:
        -2.21593    0.00579    0.24943
         0.06161   -1.99455    0.10938
         0.28083    0.00335   -2.15521
    site 16:
        -1.86718   -0.00480   -0.01019
        -0.00429   -2.29194   -0.19980
        -0.00829   -0.16034   -2.34755
    site 17:
        -2.69833   -0.14456   -0.33797
        -0.25549   -1.88998    0.07467
        -0.17317    0.18784   -1.94531
    site 18:
        -2.44049    0.04241   -0.02698
         0.02520   -2.23810    0.45945
        -0.00088    0.41636   -1.88067
    site 19:
        -2.18753   -0.12617    0.23926
        -0.11619   -2.38490   -0.14044
         0.06686   -0.02425   -1.72750
    site 20:
         2.91513   -0.15120   -0.05772
        -0.13021    2.52725   -0.24305
        -0.02683   -0.29559    2.64936
    site 21:
         3.12570    0.27775    0.21822
         0.49853    3.36661   -0.02897
         0.05286   -0.10130    2.64725
    site 22:
         2.35109   -0.00051    0.00389
         0.00222    2.62326   -0.17027
        -0.00478   -0.05711    3.49851
    site 23:
         2.97423    0.01130    0.00343
        -0.00006    2.56963    0.20910
         0.00308    0.41121    2.95796
    site 24:
         2.87747   -0.02627    0.11932
        -0.03338    2.96586    0.06222
         0.15379   -0.04212    2.73805
    site 25:
         3.11669   -0.27581   -0.21450
        -0.49122    3.37355   -0.02359
        -0.05638   -0.10111    2.64915
    site 26:
         2.18103   -0.02866   -0.02099
        -0.05065    2.39998   -0.06634
        -0.01423   -0.07820    2.97563
    site 27:
         2.39710    0.02012    0.03706
         0.05533    2.89600    0.08582
         0.06206    0.08657    2.84481
    site 28:
         2.17527    0.00848    0.02319
         0.00935    2.18903    0.03073
         0.01375   -0.06202    2.11822
    site 29:
         2.23979    0.00202    0.00537
         0.00061    2.18370    0.01035
         0.00573    0.07521    2.00020
    site 30:
         3.24069    0.01061    0.01090
         0.00625    3.79668   -0.05237
         0.00963    0.18579    3.43592
    site 31:
         4.11914    0.46368    0.38393
         0.40670    3.69231    0.17821
         0.10815    0.06601    2.28617
    site 32:
         2.38641    0.00291   -0.04806
         0.06146    1.14147    0.12555
        -0.05971    0.04000    2.86256
    site 33:
         3.38921   -0.00953   -0.01405
         0.08216    4.36264   -0.39149
        -0.02435   -0.12497    2.29107
    site 34:
         4.12695   -0.44257   -0.33338
        -0.47521    3.61960    0.12725
        -0.07366    0.00985    2.38179
    site 35:
         0.61450   -0.04711   -0.03667
        -0.06947   -0.07631   -0.07185
        -0.04313   -0.15347    1.17369
  Z* charge neutrality: 1.295e-4 e pre-enforcement
```

The principal values of the electronic permittivity ε∞ are 4.005, 4.039 and 4.097, with a mean of 4.047. Their square roots, 2.001, 2.010 and 2.024, are the refractive indices well below the gap and above the vibrations.

The log of the vibrations tells of the spins and the U.

With spin, this code has no perturbation theory for an electric field in r²SCAN, so that is in the hybrid HSE06, without a U, on the same structure and in the same spin order.

## Born charges

A Born charge Z*(αβ) is the dipole along α that appears for each Å that the atom moves along β, which is also the force along β in a field along α. The charges have to sum to zero over the cell. Our DFT code's raw ones missed that by 0.00013 e, which it took off itself. The printed tensors come to the following in e, for one atom of each site:

| Site | Atoms | Mean | Principal values of the symmetric part |
| --- | --- | --- | --- |
| O1 | 1 | -2.181 | -2.52 -2.25 -1.77 |
| O2 | 1 | -2.318 | -3.04 -2.22 -1.69 |
| O3 | 1 | -2.210 | -2.53 -2.47 -1.63 |
| O4 | 1 | -2.192 | -2.54 -2.44 -1.60 |
| O5 | 1 | -2.061 | -2.37 -2.18 -1.64 |
| O6 | 1 | -2.052 | -2.33 -1.99 -1.83 |
| O7 | 1 | -2.101 | -2.54 -1.96 -1.80 |
| O8 | 1 | -2.092 | -2.54 -2.01 -1.73 |
| O9 | 1 | -2.303 | -2.57 -2.23 -2.11 |
| O10 | 1 | -2.077 | -2.39 -2.17 -1.67 |
| O11 | 1 | -2.178 | -2.53 -2.24 -1.76 |
| O12 | 1 | -2.123 | -2.46 -2.03 -1.88 |
| O13 | 1 | -2.149 | -2.48 -2.32 -1.64 |
| O14 | 1 | -2.193 | -2.75 -1.98 -1.85 |
| O15 | 1 | -2.138 | -2.46 -2.42 -1.53 |
| O16 | 1 | -2.122 | -2.45 -2.03 -1.88 |
| O17 | 1 | -2.169 | -2.50 -2.14 -1.87 |
| O18 | 1 | -2.178 | -2.80 -2.05 -1.68 |
| O19 | 1 | -2.186 | -2.54 -2.43 -1.59 |
| O20 | 1 | -2.100 | -2.44 -2.19 -1.66 |
| Al1 | 1 | 2.697 | 2.28 2.84 2.97 |
| Al2 | 1 | 3.047 | 2.57 2.92 3.65 |
| Al3 | 1 | 2.824 | 2.35 2.61 3.51 |
| Al4 | 1 | 2.834 | 2.40 2.97 3.13 |
| Al5 | 1 | 2.860 | 2.65 2.94 2.98 |
| Al6 | 1 | 3.046 | 2.57 2.92 3.65 |
| Ca1 | 1 | 2.519 | 2.17 2.40 2.98 |
| Ca2 | 1 | 2.713 | 2.39 2.78 2.97 |
| Mn1 | 1 | 2.161 | 2.11 2.18 2.19 |
| Mn2 | 1 | 2.141 | 1.99 2.19 2.24 |
| Fe1 | 1 | 3.491 | 3.24 3.42 3.81 |
| Fe2 | 1 | 3.366 | 2.25 3.42 4.43 |
| Fe3 | 1 | 2.130 | 1.14 2.38 2.87 |
| Fe4 | 1 | 3.348 | 2.26 3.39 4.40 |
| Fe5 | 1 | 3.376 | 2.36 3.35 4.42 |
| Hg1 | 1 | 0.571 | -0.09 0.62 1.19 |

The mean Born charges are -2.16 on O (nominally -2), +2.88 on Al (nominally +3), +2.62 on Ca (nominally +2), +2.15 on Mn (nominally +3), +3.14 on Fe (nominally +2) and +0.57 on Hg (nominally +2). A Born charge differs from the ion's own charge because electrons shift along the bonds as their lengths change. The nominal charges are only those assumed for the formula, and needn't be the ions' own.

## The lattice's part

In a slow field the ions move too, along the modes that were calculated for the vibrations at Γ. A mode with the mass-weighted eigenvector e has the dipole p(α) = Σ Z*(αβ) e(β)/√m, summed over the atoms, and adds 4π(e²/4πε₀) p(α) p(β)/(V ω²) to the permittivity, where e²/4πε₀ = 14.400 eV Å.

For the mode that adds most, at 107 cm⁻¹ (A), |p|² is 0.16279 e²/amu, ω² is 0.04176 eV/Å²/amu and V is 416.71 Å³. So it adds 4π × 14.400 × 0.16279/(416.71 × 0.04176) = 1.693 to the trace, or 0.564 to the mean. All the real modes that carry a dipole follow.

| cm⁻¹ | Symmetry | Dipole p (e/√amu) | Δε xx | yy | zz | yz | xz | xy | Mean |
| --- | --- | --- | --- | --- | --- | --- | --- | --- | --- |
| 46.9 | A | -0.0456 -0.0053 0.0593 | 0.112 | 0.002 | 0.189 | -0.017 | -0.145 | 0.013 | 0.101 |
| 51.7 | A | -0.0668 0.0057 0.0266 | 0.197 | 0.001 | 0.031 | 0.007 | -0.078 | -0.017 | 0.076 |
| 66.6 | A | 0.0163 0.0633 0.0466 | 0.007 | 0.107 | 0.058 | 0.078 | 0.020 | 0.027 | 0.057 |
| 67.8 | A | 0.0632 0.0883 0.0122 | 0.102 | 0.200 | 0.004 | 0.028 | 0.020 | 0.143 | 0.102 |
| 73.9 | A | 0.0126 0.0660 0.0487 | 0.003 | 0.094 | 0.051 | 0.069 | 0.013 | 0.018 | 0.050 |
| 91.0 | A | -0.1516 -0.1048 0.1474 | 0.328 | 0.157 | 0.310 | -0.220 | -0.319 | 0.227 | 0.265 |
| 97.9 | A | -0.0337 -0.0082 0.0651 | 0.014 | 0.001 | 0.052 | -0.007 | -0.027 | 0.003 | 0.022 |
| 106.6 | A | -0.3292 -0.1113 0.2050 | 1.127 | 0.129 | 0.437 | -0.237 | -0.702 | 0.381 | 0.564 |
| 108.4 | A | 0.2126 -0.0043 -0.2786 | 0.454 | 0.000 | 0.779 | 0.012 | -0.595 | -0.009 | 0.411 |
| 126.1 | A | -0.2287 0.1456 -0.2130 | 0.389 | 0.157 | 0.337 | -0.230 | 0.362 | -0.247 | 0.294 |
| 133.4 | A | -0.0487 -0.0739 -0.0126 | 0.016 | 0.036 | 0.001 | 0.006 | 0.004 | 0.024 | 0.018 |
| 152.6 | A | -0.0708 -0.0604 -0.0147 | 0.025 | 0.019 | 0.001 | 0.005 | 0.005 | 0.022 | 0.015 |
| 153.9 | A | -0.1757 0.2546 -0.0910 | 0.154 | 0.323 | 0.041 | -0.115 | 0.080 | -0.223 | 0.173 |
| 162.6 | A | -0.1075 0.2051 -0.1092 | 0.052 | 0.188 | 0.053 | -0.100 | 0.052 | -0.098 | 0.098 |
| 166.1 | A | 0.1049 0.2004 0.0801 | 0.047 | 0.172 | 0.027 | 0.069 | 0.036 | 0.090 | 0.082 |
| 167.2 | A | -0.0739 0.1458 0.0990 | 0.023 | 0.090 | 0.041 | 0.061 | -0.031 | -0.046 | 0.051 |
| 176.5 | A | -0.0241 0.0750 0.0566 | 0.002 | 0.021 | 0.012 | 0.016 | -0.005 | -0.007 | 0.012 |
| 179.1 | A | 0.0872 0.0427 0.0043 | 0.028 | 0.007 | 0.000 | 0.001 | 0.001 | 0.014 | 0.012 |
| 181.3 | A | -0.1965 -0.2541 -0.1448 | 0.139 | 0.232 | 0.075 | 0.132 | 0.102 | 0.179 | 0.149 |
| 183.9 | A | 0.1394 -0.1700 -0.4091 | 0.068 | 0.101 | 0.584 | 0.243 | -0.199 | -0.083 | 0.251 |
| 192.6 | A | -0.0832 0.0136 -0.3490 | 0.022 | 0.001 | 0.387 | -0.015 | 0.092 | -0.004 | 0.137 |
| 196.9 | A | -0.1025 -0.1211 -0.0384 | 0.032 | 0.045 | 0.005 | 0.014 | 0.012 | 0.038 | 0.027 |
| 198.0 | A | -0.2106 0.0712 0.0062 | 0.134 | 0.015 | 0.000 | 0.001 | -0.004 | -0.045 | 0.050 |
| 199.6 | A | -0.0294 -0.1229 -0.2831 | 0.003 | 0.045 | 0.237 | 0.103 | 0.025 | 0.011 | 0.095 |
| 204.7 | A | -0.1540 0.0465 0.0618 | 0.067 | 0.006 | 0.011 | 0.008 | -0.027 | -0.020 | 0.028 |
| 211.8 | A | 0.1048 -0.1151 -0.0381 | 0.029 | 0.035 | 0.004 | 0.012 | -0.011 | -0.032 | 0.023 |
| 218.7 | A | 0.1286 -0.2325 -0.1518 | 0.041 | 0.134 | 0.057 | 0.087 | -0.048 | -0.074 | 0.077 |
| 226.7 | A | 0.0634 -0.0922 -0.0875 | 0.009 | 0.020 | 0.018 | 0.019 | -0.013 | -0.013 | 0.015 |
| 229.6 | A | 0.1943 -0.1005 0.4130 | 0.085 | 0.023 | 0.382 | -0.093 | 0.180 | -0.044 | 0.163 |
| 236.5 | A | -0.1795 0.0852 0.0324 | 0.068 | 0.015 | 0.002 | 0.006 | -0.012 | -0.032 | 0.029 |
| 242.7 | A | -0.1230 -0.0111 -0.2081 | 0.030 | 0.000 | 0.087 | 0.005 | 0.051 | 0.003 | 0.039 |
| 246.4 | A | 0.0520 0.0781 -0.3925 | 0.005 | 0.012 | 0.300 | -0.060 | -0.040 | 0.008 | 0.106 |
| 255.9 | A | 0.2084 0.0559 0.1729 | 0.078 | 0.006 | 0.054 | 0.017 | 0.065 | 0.021 | 0.046 |
| 262.9 | A | 0.0699 -0.0060 0.3877 | 0.008 | 0.000 | 0.257 | -0.004 | 0.046 | -0.001 | 0.088 |
| 275.0 | A | -0.2270 0.0592 0.1291 | 0.080 | 0.005 | 0.026 | 0.012 | -0.046 | -0.021 | 0.037 |
| 283.9 | A | 0.5403 0.1364 -0.0524 | 0.428 | 0.027 | 0.004 | -0.010 | -0.041 | 0.108 | 0.153 |
| 291.5 | A | -0.4118 0.0910 -0.2125 | 0.236 | 0.012 | 0.063 | -0.027 | 0.122 | -0.052 | 0.103 |
| 295.6 | A | -0.2077 0.7900 -0.0156 | 0.058 | 0.843 | 0.000 | -0.017 | 0.004 | -0.222 | 0.301 |
| 310.7 | A | 0.1599 -0.1708 -0.0337 | 0.031 | 0.036 | 0.001 | 0.007 | -0.007 | -0.033 | 0.023 |
| 316.0 | A | 0.2378 0.0503 0.2141 | 0.067 | 0.003 | 0.054 | 0.013 | 0.060 | 0.014 | 0.041 |
| 323.7 | A | -0.2917 -0.9072 0.0724 | 0.096 | 0.928 | 0.006 | -0.074 | -0.024 | 0.298 | 0.343 |
| 330.4 | A | 0.7187 -0.5447 0.5090 | 0.559 | 0.321 | 0.280 | -0.300 | 0.396 | -0.423 | 0.387 |
| 336.6 | A | 0.3273 0.5389 0.0700 | 0.112 | 0.303 | 0.005 | 0.039 | 0.024 | 0.184 | 0.140 |
| 338.2 | A | 0.7919 0.0894 -0.3546 | 0.647 | 0.008 | 0.130 | -0.033 | -0.290 | 0.073 | 0.262 |
| 341.3 | A | -0.4274 -0.2156 -0.1312 | 0.185 | 0.047 | 0.017 | 0.029 | 0.057 | 0.093 | 0.083 |
| 349.3 | A | 0.3056 -0.2634 0.1435 | 0.090 | 0.067 | 0.020 | -0.037 | 0.042 | -0.078 | 0.059 |
| 355.1 | A | 0.4435 0.0462 -0.2097 | 0.184 | 0.002 | 0.041 | -0.009 | -0.087 | 0.019 | 0.076 |
| 361.5 | A | -0.0982 0.1978 -0.0086 | 0.009 | 0.035 | 0.000 | -0.002 | 0.001 | -0.018 | 0.015 |
| 366.3 | A | 0.3025 0.3406 -0.2873 | 0.081 | 0.102 | 0.073 | -0.086 | -0.076 | 0.091 | 0.085 |
| 379.8 | A | 0.3342 -0.1554 0.0539 | 0.091 | 0.020 | 0.002 | -0.007 | 0.015 | -0.043 | 0.038 |
| 381.6 | A | 0.4777 -0.0012 -0.3667 | 0.185 | 0.000 | 0.109 | 0.000 | -0.142 | 0.000 | 0.098 |
| 383.6 | A | 0.2242 0.1164 -0.1088 | 0.040 | 0.011 | 0.010 | -0.010 | -0.020 | 0.021 | 0.020 |
| 385.8 | A | -0.0171 -0.1750 -0.7157 | 0.000 | 0.024 | 0.406 | 0.099 | 0.010 | 0.002 | 0.144 |
| 388.6 | A | 0.1243 -0.0450 0.3775 | 0.012 | 0.002 | 0.111 | -0.013 | 0.037 | -0.004 | 0.042 |
| 395.6 | A | 0.0527 0.0015 -0.0111 | 0.002 | 0.000 | 0.000 | 0.000 | 0.000 | 0.000 | 0.001 |
| 396.7 | A | -0.1140 0.2445 0.2281 | 0.010 | 0.045 | 0.039 | 0.042 | -0.020 | -0.021 | 0.031 |
| 404.0 | A | 0.0184 -0.3471 0.2222 | 0.000 | 0.087 | 0.036 | -0.056 | 0.003 | -0.005 | 0.041 |
| 407.7 | A | -0.0524 -0.7970 -0.0425 | 0.002 | 0.451 | 0.001 | 0.024 | 0.002 | 0.030 | 0.151 |
| 415.0 | A | 0.2530 0.3399 -0.2788 | 0.044 | 0.079 | 0.053 | -0.065 | -0.048 | 0.059 | 0.059 |
| 418.4 | A | 0.0010 -0.0190 -0.3932 | 0.000 | 0.000 | 0.104 | 0.005 | 0.000 | 0.000 | 0.035 |
| 426.8 | A | -0.3677 0.0115 0.1125 | 0.088 | 0.000 | 0.008 | 0.001 | -0.027 | -0.003 | 0.032 |
| 432.7 | A | -0.0789 0.0358 0.1984 | 0.004 | 0.001 | 0.025 | 0.004 | -0.010 | -0.002 | 0.010 |
| 439.9 | A | 0.0011 0.8958 0.1578 | 0.000 | 0.490 | 0.015 | 0.086 | 0.000 | 0.001 | 0.168 |
| 446.7 | A | -0.2764 -0.7672 -0.1150 | 0.045 | 0.348 | 0.008 | 0.052 | 0.019 | 0.125 | 0.134 |
| 449.8 | A | -0.4685 0.1879 0.1885 | 0.128 | 0.021 | 0.021 | 0.021 | -0.052 | -0.051 | 0.056 |
| 453.4 | A | 0.7084 -0.3936 0.0966 | 0.288 | 0.089 | 0.005 | -0.022 | 0.039 | -0.160 | 0.128 |
| 457.8 | A | 0.5610 0.5056 -0.0082 | 0.177 | 0.144 | 0.000 | -0.002 | -0.003 | 0.160 | 0.107 |
| 467.5 | A | 0.6401 -0.3938 0.0243 | 0.221 | 0.084 | 0.000 | -0.005 | 0.008 | -0.136 | 0.102 |
| 471.6 | A | -0.0152 -0.2716 0.0485 | 0.000 | 0.039 | 0.001 | -0.007 | 0.000 | 0.002 | 0.014 |
| 476.7 | A | -0.9902 0.0946 0.2012 | 0.509 | 0.005 | 0.021 | 0.010 | -0.104 | -0.049 | 0.178 |
| 484.8 | A | 0.0161 0.3217 0.4899 | 0.000 | 0.052 | 0.121 | 0.079 | 0.004 | 0.003 | 0.058 |
| 495.2 | A | -0.3219 -0.4824 -0.7643 | 0.050 | 0.112 | 0.281 | 0.178 | 0.118 | 0.075 | 0.148 |
| 499.9 | A | -0.3004 -0.5064 0.3112 | 0.043 | 0.121 | 0.046 | -0.074 | -0.044 | 0.072 | 0.070 |
| 506.3 | A | 0.5727 -0.0817 0.0718 | 0.151 | 0.003 | 0.002 | -0.003 | 0.019 | -0.022 | 0.052 |
| 519.5 | A | -0.1483 0.2447 -0.7191 | 0.010 | 0.026 | 0.226 | -0.077 | 0.047 | -0.016 | 0.087 |
| 523.0 | A | -0.1078 0.0866 0.3015 | 0.005 | 0.003 | 0.039 | 0.011 | -0.014 | -0.004 | 0.016 |
| 528.1 | A | -0.0847 -0.1537 0.0248 | 0.003 | 0.010 | 0.000 | -0.002 | -0.001 | 0.006 | 0.004 |
| 535.4 | A | -0.0045 -0.0074 0.1350 | 0.000 | 0.000 | 0.008 | 0.000 | 0.000 | 0.000 | 0.003 |
| 547.1 | A | -0.0112 -0.1053 -0.1204 | 0.000 | 0.004 | 0.006 | 0.005 | 0.001 | 0.000 | 0.003 |
| 552.3 | A | 0.1508 -0.1545 -0.0365 | 0.009 | 0.009 | 0.001 | 0.002 | -0.002 | -0.009 | 0.006 |
| 563.7 | A | -0.0052 0.4112 0.0136 | 0.000 | 0.063 | 0.000 | 0.002 | 0.000 | -0.001 | 0.021 |
| 574.9 | A | -0.0211 -0.0774 -0.0070 | 0.000 | 0.002 | 0.000 | 0.000 | 0.000 | 0.001 | 0.001 |
| 585.8 | A | 0.0797 -0.9596 0.1610 | 0.002 | 0.317 | 0.009 | -0.053 | 0.004 | -0.026 | 0.109 |
| 588.2 | A | -0.5987 -0.1275 0.0480 | 0.122 | 0.006 | 0.001 | -0.002 | -0.010 | 0.026 | 0.043 |
| 588.4 | A | 0.0895 -0.3781 -0.2446 | 0.003 | 0.049 | 0.020 | 0.032 | -0.007 | -0.012 | 0.024 |
| 602.3 | A | 0.0496 0.0493 1.0054 | 0.001 | 0.001 | 0.329 | 0.016 | 0.016 | 0.001 | 0.110 |
| 606.8 | A | -0.0647 0.1378 0.2066 | 0.001 | 0.006 | 0.014 | 0.009 | -0.004 | -0.003 | 0.007 |
| 610.6 | A | 0.0884 0.3247 -0.1706 | 0.002 | 0.033 | 0.009 | -0.018 | -0.005 | 0.009 | 0.015 |
| 615.7 | A | -0.5657 0.0334 -0.0649 | 0.100 | 0.000 | 0.001 | -0.001 | 0.011 | -0.006 | 0.034 |
| 620.7 | A | 0.1510 -0.2657 -0.5954 | 0.007 | 0.022 | 0.109 | 0.048 | -0.028 | -0.012 | 0.046 |
| 635.4 | A | 0.0164 -0.1878 -0.2563 | 0.000 | 0.010 | 0.019 | 0.014 | -0.001 | -0.001 | 0.010 |
| 637.9 | A | 0.1994 -0.4785 0.5644 | 0.012 | 0.066 | 0.092 | -0.078 | 0.033 | -0.028 | 0.057 |
| 658.1 | A | 0.8599 0.2072 -0.0396 | 0.202 | 0.012 | 0.000 | -0.002 | -0.009 | 0.049 | 0.071 |
| 671.6 | A | -0.0674 0.2513 -0.9402 | 0.001 | 0.017 | 0.231 | -0.062 | 0.017 | -0.004 | 0.083 |
| 692.3 | A | 0.7175 0.0525 -0.0216 | 0.127 | 0.001 | 0.000 | 0.000 | -0.004 | 0.009 | 0.043 |
| 693.8 | A | -0.0966 0.1688 -0.2069 | 0.002 | 0.007 | 0.010 | -0.009 | 0.005 | -0.004 | 0.007 |
| 703.4 | A | 0.3499 0.4618 -0.0592 | 0.029 | 0.051 | 0.001 | -0.007 | -0.005 | 0.039 | 0.027 |
| 705.7 | A | -0.1452 -0.7149 -0.2877 | 0.005 | 0.121 | 0.020 | 0.049 | 0.010 | 0.025 | 0.049 |
| 718.8 | A | -0.6943 0.4102 -0.0297 | 0.110 | 0.038 | 0.000 | -0.003 | 0.005 | -0.065 | 0.050 |
| 734.5 | A | 0.0623 -0.1181 0.2612 | 0.001 | 0.003 | 0.015 | -0.007 | 0.004 | -0.002 | 0.006 |
| 742.2 | A | 0.3394 -0.3730 0.0250 | 0.025 | 0.030 | 0.000 | -0.002 | 0.002 | -0.027 | 0.018 |
| 766.2 | A | -0.1140 0.2005 0.4637 | 0.003 | 0.008 | 0.043 | 0.019 | -0.011 | -0.005 | 0.018 |
| 784.1 | A | 0.0749 0.0716 -0.1374 | 0.001 | 0.001 | 0.004 | -0.002 | -0.002 | 0.001 | 0.002 |
| 894.1 | A | 0.0888 0.1521 0.6265 | 0.001 | 0.003 | 0.058 | 0.014 | 0.008 | 0.002 | 0.021 |
| 948.5 | A | 0.0656 0.0994 -0.5326 | 0.001 | 0.001 | 0.037 | -0.007 | -0.005 | 0.001 | 0.013 |

With ε∞, the static permittivity is:

```
13.675   0.255  -1.087
 0.255  12.366  -0.395
-1.087  -0.395  12.355
```

Its principal values are 11.67, 12.35 and 14.37, with a mean of 12.80, of which the lattice gives 68%. It is the value at fixed cell shape, harmonic and at 0 K.

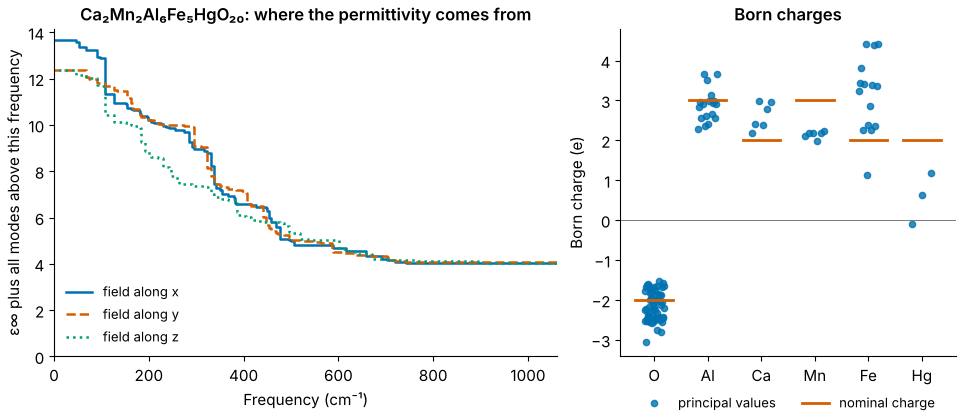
Left: the diagonal entries of the permittivity of ordering F1-2 (P1), as ε∞ plus what each real polar mode adds, summed from the highest mode down, so that they reach the static values at zero frequency. Right: the three principal values of the Born charge of each site, by element.

## Longitudinal modes

A long longitudinal wave of polarisation carries its own field, which stiffens it. For a wave along the unit vector q, the dynamical matrix gains 4π(e²/4πε₀) (q·p)(q·p)′/(V q·ε∞·q) between any two polar modes. The table has the polar modes' frequencies in cm⁻¹, in order, without that field and for waves along each axis. A row needn't be one mode throughout, since the field mixes them.

| No field | q along x | q along y | q along z |
| --- | --- | --- | --- |
| 46.9 | 47.0 | 46.9 | 47.2 |
| 51.7 | 52.1 | 51.7 | 51.8 |
| 66.6 | 66.7 | 66.8 | 66.8 |
| 67.8 | 68.0 | 68.4 | 67.8 |
| 73.9 | 73.9 | 74.2 | 74.1 |
| 91.0 | 91.8 | 91.5 | 91.8 |
| 97.9 | 98.0 | 97.9 | 98.1 |
| 106.6 | 107.8 | 107.1 | 107.1 |
| 108.4 | 113.3 | 108.4 | 113.0 |
| 126.1 | 128.7 | 126.8 | 128.4 |
| 133.4 | 133.6 | 133.6 | 133.4 |
| 152.6 | 152.7 | 152.6 | 152.6 |
| 153.9 | 155.0 | 155.4 | 154.2 |
| 162.6 | 162.9 | 163.4 | 162.9 |
| 166.1 | 166.4 | 166.7 | 166.2 |
| 167.2 | 167.4 | 168.7 | 167.5 |
| 176.5 | 176.6 | 176.7 | 176.6 |
| 179.1 | 179.2 | 179.1 | 179.1 |
| 181.3 | 182.2 | 182.6 | 181.5 |
| 183.9 | 184.6 | 185.5 | 187.0 |
| 192.6 | 192.8 | 192.6 | 195.7 |
| 196.9 | 197.0 | 197.2 | 197.0 |
| 198.0 | 199.2 | 198.2 | 198.0 |
| 199.6 | 199.7 | 200.1 | 203.4 |
| 204.7 | 205.4 | 204.7 | 205.2 |
| 211.8 | 212.1 | 212.1 | 211.9 |
| 218.7 | 219.0 | 219.9 | 219.2 |
| 226.7 | 226.8 | 226.9 | 226.8 |
| 229.6 | 230.4 | 229.9 | 233.6 |
| 236.5 | 237.2 | 236.7 | 236.5 |
| 242.7 | 243.0 | 242.7 | 243.3 |
| 246.4 | 246.5 | 246.5 | 250.9 |
| 255.9 | 256.6 | 256.0 | 256.8 |
| 262.9 | 263.0 | 262.9 | 269.0 |
| 275.0 | 275.5 | 275.0 | 275.9 |
| 283.9 | 286.7 | 284.1 | 284.0 |
| 291.5 | 293.9 | 291.5 | 292.8 |
| 295.6 | 297.0 | 301.7 | 295.6 |
| 310.7 | 310.9 | 311.0 | 310.7 |
| 316.0 | 316.5 | 316.0 | 316.7 |
| 323.7 | 324.1 | 327.9 | 323.7 |
| 330.4 | 332.9 | 334.0 | 333.7 |
| 336.6 | 336.8 | 338.2 | 336.7 |
| 338.2 | 340.6 | 340.8 | 340.6 |
| 341.3 | 347.7 | 347.1 | 343.0 |
| 349.3 | 352.2 | 354.3 | 349.8 |
| 355.1 | 361.1 | 355.5 | 356.0 |
| 361.5 | 363.1 | 362.4 | 361.5 |
| 366.3 | 370.4 | 369.9 | 367.5 |
| 379.8 | 380.3 | 380.2 | 379.8 |
| 381.6 | 383.3 | 381.6 | 382.2 |
| 383.6 | 385.8 | 383.8 | 383.7 |
| 385.8 | 388.2 | 386.3 | 387.9 |
| 388.6 | 393.8 | 388.6 | 395.3 |
| 395.6 | 395.8 | 395.6 | 395.6 |
| 396.7 | 398.0 | 397.2 | 401.0 |
| 404.0 | 404.1 | 404.5 | 406.7 |
| 407.7 | 407.8 | 413.2 | 407.9 |
| 415.0 | 416.1 | 418.4 | 416.0 |
| 418.4 | 418.4 | 419.5 | 424.6 |
| 426.8 | 428.7 | 426.8 | 427.8 |
| 432.7 | 432.8 | 432.7 | 434.4 |
| 439.9 | 439.9 | 443.4 | 440.8 |
| 446.7 | 447.0 | 449.6 | 447.0 |
| 449.8 | 450.6 | 452.1 | 450.8 |
| 453.4 | 455.8 | 456.0 | 453.7 |
| 457.8 | 461.9 | 465.3 | 457.8 |
| 467.5 | 470.8 | 470.8 | 467.5 |
| 471.6 | 471.7 | 476.5 | 471.7 |
| 476.7 | 484.8 | 481.1 | 477.1 |
| 484.8 | 493.0 | 488.9 | 486.9 |
| 495.2 | 498.3 | 497.7 | 499.0 |
| 499.9 | 502.8 | 506.3 | 505.7 |
| 506.3 | 519.1 | 516.9 | 507.1 |
| 519.5 | 522.8 | 522.7 | 522.5 |
| 523.0 | 527.9 | 526.7 | 528.1 |
| 528.1 | 535.4 | 534.7 | 534.4 |
| 535.4 | 547.0 | 535.4 | 540.8 |
| 547.1 | 547.6 | 547.5 | 548.0 |
| 552.3 | 555.9 | 552.9 | 552.4 |
| 563.7 | 563.7 | 566.8 | 563.7 |
| 574.9 | 574.9 | 575.0 | 574.9 |
| 585.8 | 585.9 | 588.0 | 586.0 |
| 588.2 | 588.4 | 588.3 | 588.2 |
| 588.4 | 598.0 | 602.2 | 589.0 |
| 602.3 | 602.4 | 605.6 | 606.6 |
| 606.8 | 606.9 | 608.1 | 610.2 |
| 610.6 | 610.7 | 615.7 | 614.2 |
| 615.7 | 620.2 | 617.9 | 615.9 |
| 620.7 | 626.6 | 627.6 | 629.2 |
| 635.4 | 635.4 | 635.8 | 635.9 |
| 637.9 | 639.0 | 653.0 | 650.6 |
| 658.1 | 671.3 | 662.3 | 658.1 |
| 671.6 | 674.5 | 674.9 | 692.2 |
| 692.3 | 693.8 | 692.3 | 692.5 |
| 693.8 | 700.4 | 694.2 | 701.9 |
| 703.4 | 705.4 | 704.0 | 703.6 |
| 705.7 | 709.9 | 715.9 | 718.7 |
| 718.8 | 734.4 | 733.4 | 723.1 |
| 734.5 | 738.7 | 737.1 | 740.9 |
| 742.2 | 765.1 | 762.0 | 742.4 |
| 766.2 | 781.6 | 780.0 | 778.1 |
| 784.1 | 788.8 | 786.2 | 786.7 |
| 894.1 | 894.3 | 894.9 | 904.1 |
| 948.5 | 948.6 | 948.7 | 956.9 |

The Lyddane–Sachs–Teller relation checks the bookkeeping: the product of the squared frequencies with the field, over that without it, has to equal ε(0)/ε∞ along q. Along x the product is 3.386, and 13.675/4.038 = 3.386. Along y the product is 3.026, and 12.366/4.087 = 3.026. Along z the product is 3.076, and 12.355/4.017 = 3.076.

Over all directions the highest polar vibration reaches 957 cm⁻¹, against 948 without the field.

## Error bars

The response was calculated again on the same structure on a mesh of 3×3×1, to see how much rests on the k-points. That run printed:

```
  ε∞ (high-frequency dielectric tensor):
        4.019419    -0.002378     0.008195
       -0.002374     4.058347    -0.017931
        0.008193    -0.017918     3.981758
  Born effective charges Z* (e; rows j = field, columns β = displacement):
    site 0:
        -2.28408   -0.06840    0.32198
        -0.12161   -2.19801   -0.12798
         0.33857   -0.09398   -2.06097
    site 1:
        -1.68595   -0.00264   -0.01277
        -0.00513   -2.22991    0.19553
         0.01524   -0.09093   -3.04714
    site 2:
        -2.34440    0.05431   -0.38456
         0.10779   -2.41848   -0.19390
        -0.31458   -0.18005   -1.86402
    site 3:
        -2.25818   -0.13077    0.35320
        -0.14257   -2.46909   -0.19378
         0.31495   -0.18954   -1.84640
    site 4:
        -2.36503   -0.00309    0.01939
        -0.00873   -2.07464    0.34423
         0.00713    0.08042   -1.74838
    site 5:
        -1.99336   -0.00804   -0.00864
        -0.00269   -2.17360    0.21535
         0.00190    0.25325   -1.98976
    site 6:
        -1.79954   -0.00411    0.00187
        -0.00674   -2.43919    0.13772
         0.00782    0.30602   -2.06582
    site 7:
        -1.83267    0.15702   -0.05736
         0.05016   -2.00711   -0.25752
        -0.15507   -0.18784   -2.43405
    site 8:
        -2.22774    0.04086    0.08275
         0.02575   -2.12269   -0.02581
         0.02409   -0.01625   -2.55589
    site 9:
        -2.14519    0.10902   -0.22788
         0.09790   -2.34623   -0.14609
        -0.07013   -0.02769   -1.74147
    site 10:
        -2.28294    0.06767   -0.32719
         0.11950   -2.19666   -0.12900
        -0.35258   -0.09147   -2.05597
    site 11:
        -2.21908   -0.01264   -0.25766
        -0.06554   -1.99548    0.10650
        -0.27412    0.00155   -2.15615
    site 12:
        -2.46485   -0.02975    0.06127
        -0.00350   -1.66380    0.17273
         0.03905    0.08012   -2.31820
    site 13:
        -2.48148    0.22365    0.28560
         0.35090   -2.05914   -0.25479
         0.17537   -0.14268   -2.03651
    site 14:
        -2.43758    0.01793   -0.04390
         0.01916   -2.44041    0.07308
        -0.02800    0.02007   -1.54317
    site 15:
        -2.21580    0.00622    0.24794
         0.06132   -1.99501    0.11006
         0.28044    0.00333   -2.15680
    site 16:
        -1.86690   -0.00499   -0.01045
        -0.00433   -2.29183   -0.19920
        -0.00828   -0.16040   -2.34899
    site 17:
        -2.69841   -0.14444   -0.33735
        -0.25395   -1.88973    0.07391
        -0.17537    0.18707   -1.94506
    site 18:
        -2.44034    0.04228   -0.02674
         0.02554   -2.23859    0.45908
        -0.00145    0.41618   -1.87814
    site 19:
        -2.18852   -0.12539    0.23963
        -0.11522   -2.38480   -0.14071
         0.06749   -0.02428   -1.72871
    site 20:
         2.91651   -0.15091   -0.05764
        -0.13030    2.52858   -0.24179
        -0.02660   -0.29740    2.64980
    site 21:
         3.12565    0.27784    0.21860
         0.49608    3.36567   -0.02982
         0.05728   -0.09989    2.64998
    site 22:
         2.35151   -0.00049    0.00431
         0.00232    2.62431   -0.16975
        -0.00483   -0.05873    3.49809
    site 23:
         2.97538    0.01129    0.00346
        -0.00009    2.56914    0.20733
         0.00318    0.41208    2.95981
    site 24:
         2.87732   -0.02618    0.11890
        -0.03320    2.96555    0.06270
         0.15338   -0.04171    2.73458
    site 25:
         3.11683   -0.27595   -0.21436
        -0.48878    3.37263   -0.02444
        -0.06074   -0.09978    2.65181
    site 26:
         2.18095   -0.02895   -0.02132
        -0.05114    2.39932   -0.06493
        -0.01398   -0.07836    2.97227
    site 27:
         2.39520    0.02001    0.03702
         0.05534    2.89600    0.08571
         0.06218    0.08538    2.84557
    site 28:
         2.17538    0.00839    0.02340
         0.00928    2.18955    0.03078
         0.01374   -0.06297    2.11872
    site 29:
         2.23997    0.00206    0.00557
         0.00057    2.18281    0.00935
         0.00583    0.07693    2.00391
    site 30:
         3.24014    0.01076    0.01138
         0.00633    3.79944   -0.05294
         0.00963    0.18156    3.43955
    site 31:
         4.11959    0.46324    0.38328
         0.40610    3.69339    0.17739
         0.10911    0.06571    2.28824
    site 32:
         2.38627    0.00282   -0.04824
         0.06112    1.14003    0.12600
        -0.05935    0.04312    2.85953
    site 33:
         3.39040   -0.00956   -0.01396
         0.08204    4.36239   -0.39068
        -0.02394   -0.12507    2.29246
    site 34:
         4.12731   -0.44206   -0.33293
        -0.47450    3.62069    0.12675
        -0.07408    0.01024    2.38300
    site 35:
         0.61364   -0.04703   -0.03662
        -0.06920   -0.07509   -0.07107
        -0.04329   -0.15404    1.17430
  Z* charge neutrality: 1.502e-4 e pre-enforcement
```

Its mean ε∞ is 4.0198, and its Born charges differ from the first run's by at most 0.007 e. Our DFT code warns that this run's mesh is coarse for a field.

The mean of ε∞ is 4.05 ± 0.03. Worked out again, it changes by 0.027 with the field's response from the other k-mesh.

The mean static permittivity is 12.80 ± 0.05. Worked out again, it changes by 0.036 with every frequency raised by 0.16%, as the tests moved the first frozen mode, with its noise added in quadrature; by 0.027 with the field's response from the other k-mesh. In quadrature those give 0.045.

The error bars are numerical, and rounded up. They leave out the functional's own error, which is usually the larger, and all effects of temperature.

```
Our DFT code, HSE06 with spin, ε∞ and the Born charges: 36 atoms (P1 at rest), 3×3×1 k-points, 500 eV, 3.3 min on one NVIDIA H100 GPU
Our DFT code, HSE06 with spin, ε∞ and the Born charges on the finer mesh: 36 atoms (P1 at rest), 4×4×2 k-points, 500 eV, 6.1 min on one NVIDIA H100 GPU
```

## Limits

The static value is harmonic, at 0 K and fixed cell shape, and leaves out any conduction by ions or electrons.
